# The statistical mechanics of ZnCr2CuI2Br8

The nominal charges in ZnCr2CuI2Br8 are Zn +2, Cr +3, Cu +2, I -1 and Br -1. This works out the orderings within each of its polymorphs, which polymorph is lowest at each temperature, and whether it would split into other compounds. These energies come from a learned interatomic potential, not from DFT, and are for static structures at zero pressure. Heights are in meV per atom above the lowest state that the search found. A structure is given by its space group, its conventional cell in Å and degrees, and one atom of each site, with its Wyckoff position and fractional coordinates. Wave vectors and meshes refer to the primitive cell that was calculated, which isn't always the one printed. An atom's neighbours are those within 1.2 times the distance of its nearest, with each distance scaled by the two atoms' covalent radii, and any within the sum of those radii.

## Exchanges

The energy in eV to exchange two atoms and relax, from the cheapest to the dearest exchange tried:
In S10, in a cell of 28 atoms: Cr with Cu, 0.35 to 1.07; Cr with Zn, 0.35 to 0.99; Cu with Zn, 0.55 to 0.56; Br with I, 0.05 to 0.22.
In S11, in a cell of 28 atoms: Cr with Cu, 0.09 to 0.73; Cr with Zn, 0.55 to 0.88; Cu with Zn, 0.47 to 0.52; Br with I, 0.04 to 0.20.
In S15, in a cell of 42 atoms: Cr with Cu, 0.38 to 0.66; Cr with Zn, 0.28 to 0.53; Cu with Zn, 0.26; Br with I, 0.09 to 0.17.
In S2517, in a cell of 56 atoms: Cr with Cu, 0.46 to 1.12; Cr with Zn, -0.11 to 0.34; Cu with Zn, -0.36 to -0.35; Br with I, -0.35 to 0.23.

## Framework F1

Framework F1 was taken from state S10. In its cell of 28 atoms, Cr, Cu and Zn share sites and Br and I share sites, which gives 2034900 arrangements. With the shared sites taken as alike it has space group P-1, and 4 symmetry operations map the cell on itself. 3465 distinct ones were relaxed. A lattice cluster expansion proposed most of them, by importance sampling, but every energy is the potential's own. In 70 the atoms left the framework as they relaxed.

At 300 K, kT = 0.02585 eV. For F1, the 10 largest terms g exp(−ΔE/kT), with ΔE in eV for the cell of 28 atoms above its lowest ordering, and g the number of arrangements that an ordering stands for:
85.13 × exp(−0.0752/0.02585) = 4.646
4 × exp(−0.0134/0.02585) = 2.378
4 × exp(−0.0154/0.02585) = 2.205
2 × exp(−0.0000/0.02585) = 2
4 × exp(−0.0197/0.02585) = 1.868
12.03 × exp(−0.0524/0.02585) = 1.582
2 × exp(−0.0143/0.02585) = 1.15
562.8 × exp(−0.1624/0.02585) = 1.051
42.68 × exp(−0.0985/0.02585) = 0.945
4 × exp(−0.0382/0.02585) = 0.913
The other 3455 orderings add 17.84.
Z = 36.57, so F = −kT ln Z = -0.0930 eV for the cell, or -3.32 meV/atom. The mean ΔE is 0.0693 eV, so S = ln Z + ⟨ΔE⟩/kT = 3.599 + 2.682 = 6.281 k for the cell, against ln 2034900 = 14.526 k for a random arrangement.

The lowest ordering of F1:
P1; a 6.533, b 7.304, c 8.893, α 76.7, β 73.3, γ 75.6
Zn 0.572 0.110 0.167
Cr 0.636 0.542 0.219
Cr 0.840 0.827 0.825
Cu 0.454 0.732 0.604
I 0.151 0.531 0.727
I 0.164 0.020 0.709
Br 0.891 0.235 0.158
Br 0.561 0.623 0.946
Br 0.744 0.908 0.562
Br 0.712 0.465 0.487
Br 0.328 0.366 0.307
Br 0.578 0.131 0.892
Br 0.928 0.737 0.097
Br 0.373 0.846 0.296
Zn has 4 Br at 2.40–2.47 Å; Cr has 6 I/Br at 2.48–2.69 Å; Cu has 5 I/Br at 2.44–2.84 Å.
Volume 27.71 Å³/atom. Energy +4.0 meV/atom.

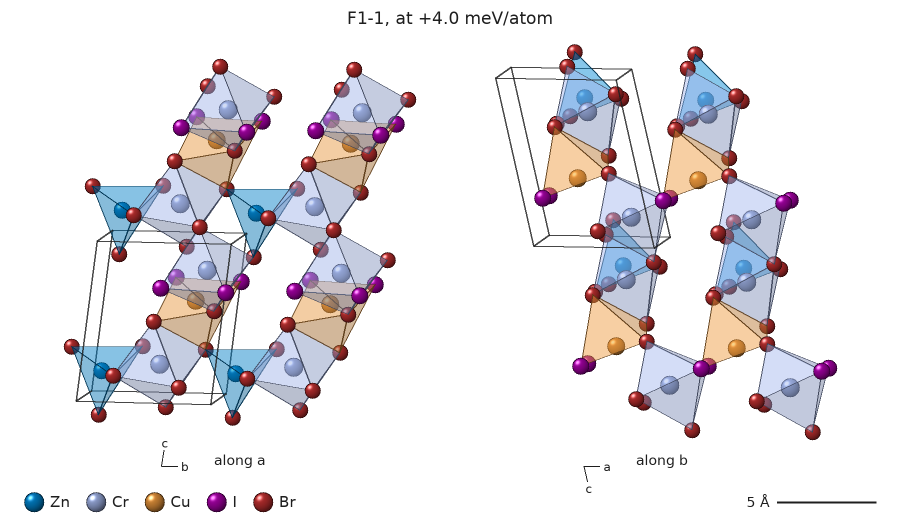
F1-1, at +4.0 meV/atom, seen along a (left) and along b (right), with its conventional cell outlined. Polyhedra are drawn round Zn, Cr and Cu.

The special quasirandom structure of F1, relaxed:
P1; a 8.367, b 8.485, c 11.312, α 97.9, β 107.1, γ 91.0
Zn 0.230 0.960 0.407
Zn 0.207 0.209 0.170
Cr 0.209 0.704 0.653
Cr 0.612 0.655 0.914
Cr 0.223 0.441 0.918
Cr 0.804 0.495 0.655
Cu 0.609 0.167 0.417
Cu 0.820 0.999 0.160
I 0.129 0.643 0.411
I 0.136 0.891 0.147
I 0.706 0.705 0.159
I 0.111 0.394 0.660
Br 0.920 0.034 0.390
Br 0.521 0.140 0.190
Br 0.528 0.894 0.426
Br 0.294 0.979 0.657
Br 0.709 0.220 0.650
Br 0.926 0.772 0.659
Br 0.297 0.254 0.412
Br 0.700 0.934 0.925
Br 0.135 0.171 0.913
Br 0.895 0.538 0.893
Br 0.526 0.619 0.675
Br 0.504 0.374 0.912
Br 0.292 0.496 0.143
Br 0.908 0.270 0.148
Br 0.316 0.730 0.899
Br 0.710 0.448 0.428
Zn has 6 I/Br at 2.51–2.82 Å; Cr has 6 I/Br at 2.39–2.82 Å; Cu has 5 or 6 I/Br at 2.43–2.88 Å (uncounted ones from 2.93).
Volume 27.10 Å³/atom. Energy +86.9 meV/atom.

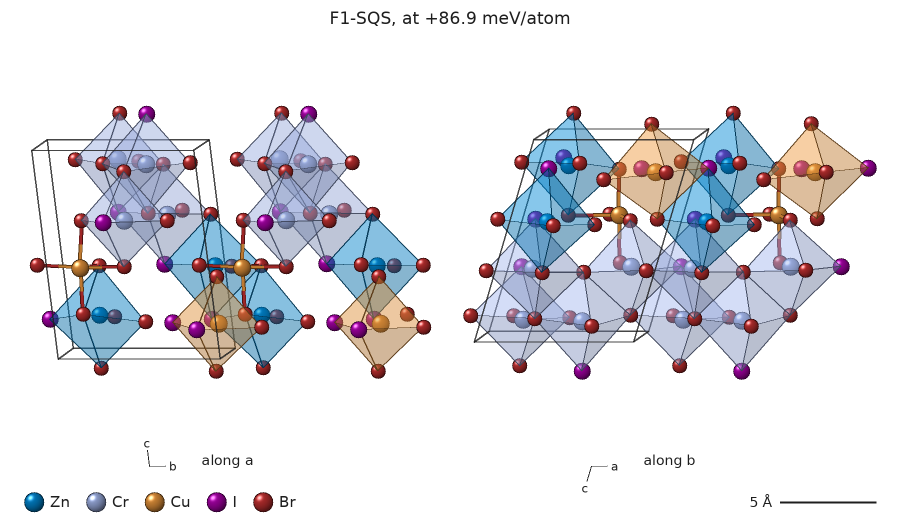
F1-SQS, at +86.9 meV/atom, seen along a (left) and along b (right), with its conventional cell outlined. Polyhedra are drawn round Zn, Cr and Cu where four to nine neighbours enclose it.

## Framework F2

Framework F2 was taken from state S11. In its cell of 28 atoms, Cr, Cu and Zn share sites and Br and I share sites, which gives 2034900 arrangements. With the shared sites taken as alike it has space group P-1, and 4 symmetry operations map the cell on itself. 1497 distinct ones were relaxed. A lattice cluster expansion proposed most of them, by importance sampling, but every energy is the potential's own. In 94 the atoms left the framework as they relaxed.

At 300 K, kT = 0.02585 eV. For F2, the 10 largest terms g exp(−ΔE/kT), with ΔE in eV for the cell of 28 atoms above its lowest ordering, and g the number of arrangements that an ordering stands for:
2 × exp(−0.0000/0.02585) = 2
4 × exp(−0.0331/0.02585) = 1.111
4 × exp(−0.0440/0.02585) = 0.7288
4 × exp(−0.0561/0.02585) = 0.4565
4 × exp(−0.0580/0.02585) = 0.4245
4 × exp(−0.0598/0.02585) = 0.3961
4 × exp(−0.0612/0.02585) = 0.3756
4 × exp(−0.0615/0.02585) = 0.3712
4 × exp(−0.0684/0.02585) = 0.2834
2 × exp(−0.0542/0.02585) = 0.2462
The other 1487 orderings add 3.192.
Z = 9.585, so F = −kT ln Z = -0.0584 eV for the cell, or -2.09 meV/atom. The mean ΔE is 0.0672 eV, so S = ln Z + ⟨ΔE⟩/kT = 2.260 + 2.598 = 4.859 k for the cell, against ln 2034900 = 14.526 k for a random arrangement.

The lowest ordering of F2:
P-1; a 7.530, b 9.931, c 11.586, α 65.4, β 85.4, γ 86.4
Zn 2i 0.251 0.893 0.326
Cr 2i 0.908 0.607 0.089
Cr 1f 0.500 0.000 0.500
Cr 1a 0.000 0.000 0.000
Cu 2i 0.385 0.607 0.601
I 2i 0.898 0.545 0.338
I 2i 0.400 0.536 0.845
Br 2i 0.906 0.625 0.867
Br 2i 0.653 0.754 0.547
Br 2i 0.503 0.946 0.734
Br 2i 0.200 0.887 0.543
Br 2i 0.269 0.151 0.961
Br 2i 0.360 0.644 0.375
Br 2i 0.181 0.764 0.048
Br 2i 0.974 0.961 0.230
Zn has 4 Br at 2.37–2.49 Å; Cr has 6 I/Br at 2.50–2.69 Å; Cu has 4 I/Br at 2.44–2.62 Å.
Volume 28.02 Å³/atom. Energy 0.0 meV/atom.

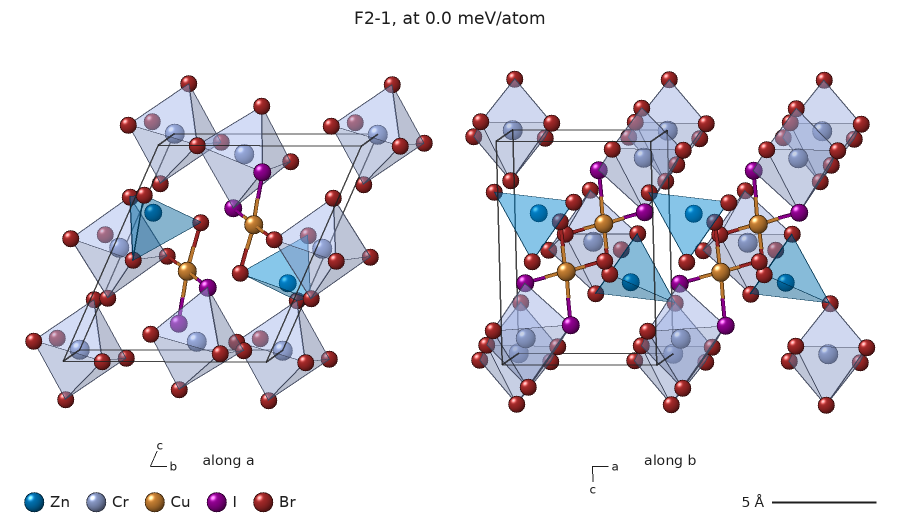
F2-1, at 0.0 meV/atom, seen along a (left) and along b (right), with its conventional cell outlined. Polyhedra are drawn round Zn and Cr.

The special quasirandom structure of F2, relaxed:
P1; a 8.147, b 10.013, c 10.410, α 66.9, β 88.0, γ 78.7
Zn 0.413 0.385 0.928
Zn 0.729 0.984 0.751
Cr 0.620 0.972 0.128
Cr 0.123 0.482 0.630
Cr 0.526 0.674 0.040
Cr 0.911 0.874 0.437
Cu 0.028 0.185 0.533
Cu 0.276 0.428 0.295
I 0.036 0.995 0.795
I 0.227 0.599 0.025
I 0.189 0.963 0.473
I 0.904 0.054 0.165
Br 0.604 0.150 0.875
Br 0.874 0.390 0.591
Br 0.647 0.808 0.382
Br 0.313 0.295 0.554
Br 0.383 0.558 0.676
Br 0.441 0.179 0.173
Br 0.023 0.350 0.284
Br 0.098 0.673 0.383
Br 0.365 0.883 0.098
Br 0.144 0.313 0.878
Br 0.538 0.501 0.291
Br 0.784 0.757 0.077
Br 0.928 0.682 0.682
Br 0.725 0.080 0.491
Br 0.511 0.842 0.784
Br 0.674 0.469 0.976
Zn has 4 or 6 I/Br at 2.41–2.87 Å; Cr has 6 I/Br at 2.46–2.71 Å; Cu has 4 or 5 I/Br at 2.37–2.81 Å.
Volume 27.33 Å³/atom. Energy +25.1 meV/atom.

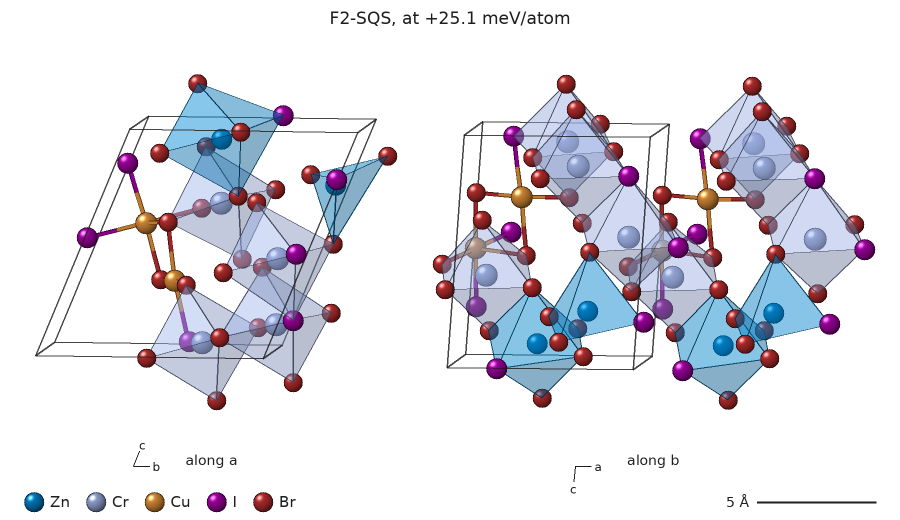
F2-SQS, at +25.1 meV/atom, seen along a (left) and along b (right), with its conventional cell outlined. Polyhedra are drawn round Zn and Cr.

## Framework F3

Framework F3 was taken from state S15. In its cell of 42 atoms, Cr, Cu and Zn share sites and Br and I share sites, which gives 10972962000 arrangements. With the shared sites taken as alike it has space group P-1, and 6 symmetry operations map the cell on itself. 1957 distinct ones were relaxed. A lattice cluster expansion proposed most of them, by importance sampling, but every energy is the potential's own. In 8 the atoms left the framework as they relaxed.

At 300 K, kT = 0.02585 eV. For F3, the 10 largest terms g exp(−ΔE/kT), with ΔE in eV for the cell of 42 atoms above its lowest ordering, and g the number of arrangements that an ordering stands for:
144.8 × exp(−0.0648/0.02585) = 11.82
6.033 × exp(−0.0000/0.02585) = 6.033
284.9 × exp(−0.1182/0.02585) = 2.946
1138 × exp(−0.1567/0.02585) = 2.657
24.14 × exp(−0.0581/0.02585) = 2.548
95.51 × exp(−0.0951/0.02585) = 2.414
41.02 × exp(−0.0740/0.02585) = 2.343
6 × exp(−0.0347/0.02585) = 1.571
174.5 × exp(−0.1254/0.02585) = 1.365
1.366e+04 × exp(−0.2449/0.02585) = 1.05
The other 1947 orderings add 20.03.
Z = 54.78, so F = −kT ln Z = -0.1035 eV for the cell, or -2.46 meV/atom. The mean ΔE is 0.1105 eV, so S = ln Z + ⟨ΔE⟩/kT = 4.003 + 4.276 = 8.279 k for the cell, against ln 10972962000 = 23.119 k for a random arrangement.

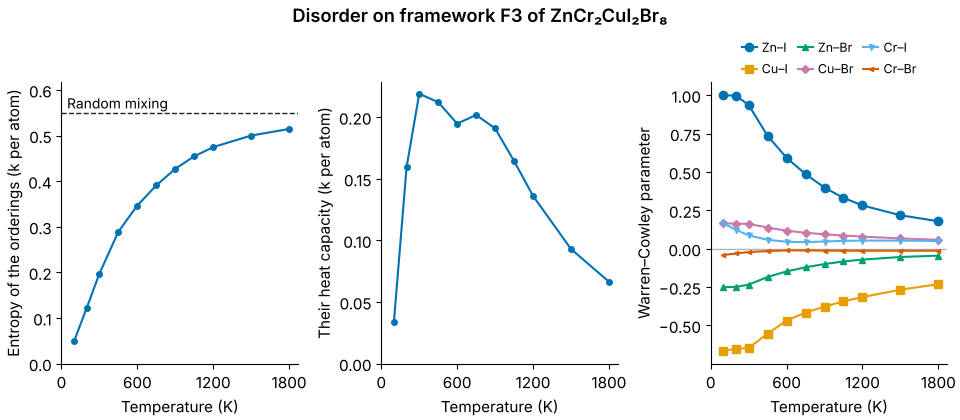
The orderings of framework F3 in equilibrium, without vibrations. Their entropy is 0.197 k per atom at 300 K and 0.427 at 900 K, against 0.550 for random mixing. A negative Warren–Cowley parameter means that unlike neighbours are commoner than by chance.

The lowest ordering of F3:
P1; a 9.736, b 11.712, c 11.713, α 107.5, β 112.7, γ 98.1
Zn 0.664 0.236 0.785
Zn 0.015 0.094 0.889
Zn 0.979 0.888 0.088
Cr 0.329 0.962 0.020
Cr 0.666 0.030 0.963
Cr 0.008 0.293 0.705
Cr 0.340 0.363 0.642
Cr 0.666 0.628 0.361
Cr 0.992 0.695 0.288
Cu 0.318 0.760 0.221
Cu 0.342 0.564 0.427
Cu 0.666 0.427 0.574
I 0.511 0.964 0.265
I 0.470 0.628 0.123
I 0.158 0.360 0.396
I 0.195 0.701 0.528
I 0.853 0.627 0.603
I 0.807 0.289 0.465
Br 0.500 0.029 0.738
Br 0.534 0.554 0.684
Br 0.473 0.435 0.317
Br 0.517 0.367 0.866
Br 0.528 0.154 0.070
Br 0.469 0.837 0.916
Br 0.802 0.899 0.857
Br 0.193 0.094 0.125
Br 0.181 0.297 0.930
Br 0.177 0.892 0.327
Br 0.133 0.770 0.976
Br 0.151 0.957 0.796
Br 0.199 0.486 0.745
Br 0.141 0.170 0.591
Br 0.478 0.232 0.538
Br 0.872 0.419 0.814
Br 0.817 0.691 0.062
Br 0.855 0.226 0.008
Br 0.822 0.095 0.661
Br 0.850 0.033 0.185
Br 0.863 0.820 0.406
Br 0.799 0.503 0.247
Br 0.129 0.570 0.181
Br 0.535 0.755 0.474
Zn has 6 Br at 2.47–2.86 Å; Cr has 6 I/Br at 2.49–2.72 Å; Cu has 5 I/Br at 2.48–2.86 Å (uncounted ones from 2.91).
Volume 26.75 Å³/atom. Energy +2.3 meV/atom.

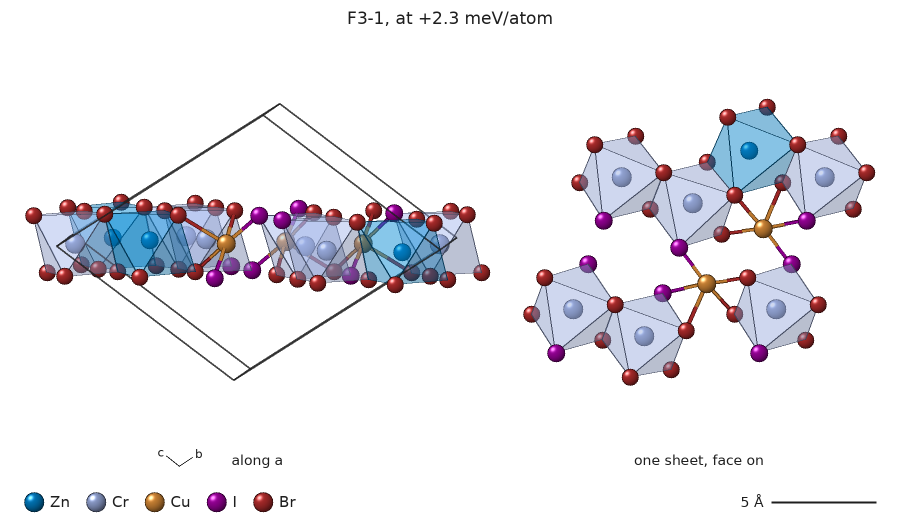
F3-1, at +2.3 meV/atom, seen along a (left) and as one sheet, face on (right), with its conventional cell outlined. Polyhedra are drawn round Zn and Cr.

The special quasirandom structure of F3, relaxed:
P1; a 10.008, b 11.623, c 11.701, α 68.0, β 64.8, γ 81.8
Zn 0.128 0.227 0.216
Zn 0.334 0.012 0.039
Zn 0.852 0.402 0.460
Cr 0.102 0.562 0.573
Cr 0.897 0.098 0.087
Cr 0.297 0.369 0.373
Cr 0.107 0.901 0.896
Cr 0.691 0.623 0.645
Cr 0.294 0.697 0.705
Cu 0.866 0.761 0.787
Cu 0.681 0.959 0.972
Cu 0.679 0.295 0.313
I 0.350 0.382 0.123
I 0.546 0.503 0.263
I 0.932 0.428 0.196
I 0.831 0.088 0.341
I 0.542 0.832 0.588
I 0.939 0.770 0.533
Br 0.754 0.959 0.743
Br 0.234 0.023 0.275
Br 0.154 0.567 0.344
Br 0.862 0.437 0.676
Br 0.648 0.620 0.869
Br 0.550 0.152 0.926
Br 0.447 0.812 0.093
Br 0.042 0.894 0.129
Br 0.970 0.098 0.854
Br 0.767 0.288 0.043
Br 0.241 0.369 0.607
Br 0.164 0.901 0.665
Br 0.864 0.776 0.991
Br 0.323 0.696 0.482
Br 0.671 0.969 0.179
Br 0.444 0.181 0.407
Br 0.061 0.242 0.470
Br 0.755 0.619 0.416
Br 0.238 0.700 0.933
Br 0.137 0.217 0.998
Br 0.333 0.018 0.814
Br 0.643 0.271 0.567
Br 0.449 0.509 0.741
Br 0.053 0.572 0.800
Zn has 5 or 6 I/Br at 2.35–3.08 Å (uncounted ones from 3.00); Cr has 6 I/Br at 2.40–2.75 Å; Cu has 5 I/Br at 2.39–2.74 Å.
Volume 27.19 Å³/atom. Energy +39.3 meV/atom.

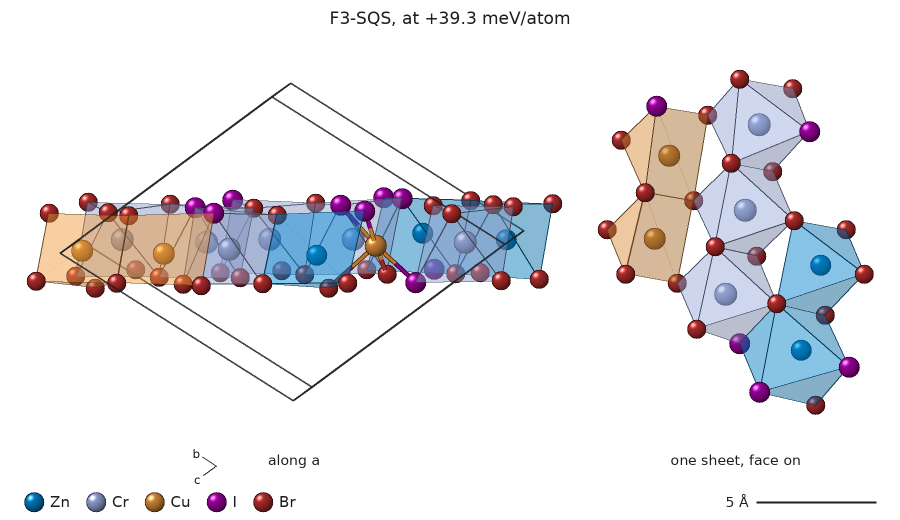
F3-SQS, at +39.3 meV/atom, seen along a (left) and as one sheet, face on (right), with its conventional cell outlined. Polyhedra are drawn round Zn, Cr and Cu where four to nine neighbours enclose it.

## Framework F4

Framework F4 was taken from state S2517. In its cell of 56 atoms, Cu and Zn share sites, which gives 70 arrangements. With the shared sites taken as alike it has space group C2, and 8 symmetry operations map the cell on itself. Symmetry leaves 12 distinct ones, and all were relaxed.

At 300 K, kT = 0.02585 eV. For F4, the 10 largest terms g exp(−ΔE/kT), with ΔE in eV for the cell of 56 atoms above its lowest ordering, and g the number of arrangements that an ordering stands for:
2 × exp(−0.0000/0.02585) = 2
2 × exp(−0.0008/0.02585) = 1.94
8 × exp(−0.0631/0.02585) = 0.6979
8 × exp(−0.0635/0.02585) = 0.6859
4 × exp(−0.1072/0.02585) = 0.06331
8 × exp(−0.1271/0.02585) = 0.05868
4 × exp(−0.1518/0.02585) = 0.01129
8 × exp(−0.1719/0.02585) = 0.01035
8 × exp(−0.1752/0.02585) = 0.009128
8 × exp(−0.1821/0.02585) = 0.006978
The other 2 orderings add 0.006075.
Z = 5.49, so F = −kT ln Z = -0.0440 eV for the cell, or -0.79 meV/atom. The mean ΔE is 0.0202 eV, so S = ln Z + ⟨ΔE⟩/kT = 1.703 + 0.781 = 2.484 k for the cell, against ln 70 = 4.249 k for a random arrangement.

At 900 K, kT = 0.07756 eV. For F4, the 10 largest terms g exp(−ΔE/kT), with ΔE in eV for the cell of 56 atoms above its lowest ordering, and g the number of arrangements that an ordering stands for:
8 × exp(−0.0631/0.07756) = 3.548
8 × exp(−0.0635/0.07756) = 3.528
2 × exp(−0.0000/0.07756) = 2
2 × exp(−0.0008/0.07756) = 1.98
8 × exp(−0.1271/0.07756) = 1.554
4 × exp(−0.1072/0.07756) = 1.004
8 × exp(−0.1719/0.07756) = 0.8717
8 × exp(−0.1752/0.07756) = 0.836
8 × exp(−0.1821/0.07756) = 0.7644
8 × exp(−0.1857/0.07756) = 0.7299
The other 2 orderings add 0.5673.
Z = 17.38, so F = −kT ln Z = -0.2215 eV for the cell, or -3.95 meV/atom. The mean ΔE is 0.0812 eV, so S = ln Z + ⟨ΔE⟩/kT = 2.856 + 1.048 = 3.903 k for the cell, against ln 70 = 4.249 k for a random arrangement.

For F4 against temperature: the mean energy and the free energy of the arrangements (meV/atom above the lowest state, without vibrations), their entropy and heat capacity (k per atom), the lowest ordering's share, and the Warren–Cowley parameters of nearest shared sites (Cu-Zn), which are negative where unlike neighbours are commoner than by chance. Where the atoms' sizes differ much, that shell can miss the longer bonds, and since the parameters are normalised by the overall composition they can then pass their usual bounds. An ordering's symmetry copies count as arrangements here. A random arrangement's entropy is 0.076 k per atom.
100 K: E +35.0, F +34.8, S 0.025, C 0.003, lowest 52%, α -1.00
200 K: E +35.1, F +34.5, S 0.033, C 0.023, lowest 46%, α -0.95
300 K: E +35.4, F +34.2, S 0.044, C 0.030, lowest 36%, α -0.84
450 K: E +35.7, F +33.6, S 0.056, C 0.027, lowest 25%, α -0.69
600 K: E +36.0, F +32.8, S 0.063, C 0.021, lowest 18%, α -0.57
750 K: E +36.3, F +31.9, S 0.067, C 0.015, lowest 14%, α -0.49
900 K: E +36.4, F +31.0, S 0.070, C 0.011, lowest 12%, α -0.43
1050 K: E +36.6, F +30.1, S 0.071, C 0.009, lowest 10%, α -0.39
1200 K: E +36.7, F +29.2, S 0.072, C 0.007, lowest 8.7%, α -0.36
1500 K: E +36.8, F +27.3, S 0.073, C 0.004, lowest 7.2%, α -0.32
1800 K: E +36.9, F +25.4, S 0.074, C 0.003, lowest 6.3%, α -0.29

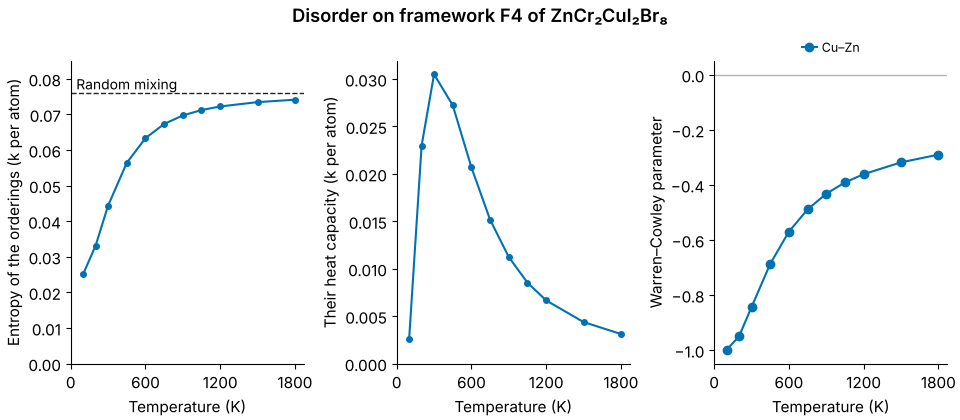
The orderings of framework F4 in equilibrium, without vibrations. Their entropy is 0.044 k per atom at 300 K and 0.070 at 900 K, against 0.076 for random mixing. A negative Warren–Cowley parameter means that unlike neighbours are commoner than by chance.

The lowest ordering of F4:
P1; a 8.745, b 11.472, c 16.324, α 80.6, β 82.6, γ 88.1
Zn 0.088 0.732 0.248
Zn 0.836 0.484 0.749
Zn 0.587 0.232 0.249
Zn 0.335 0.984 0.749
Cr 0.442 0.321 0.998
Cr 0.192 0.070 0.002
Cr 0.441 0.319 0.502
Cr 0.191 0.070 0.498
Cr 0.941 0.821 0.998
Cr 0.692 0.569 0.002
Cr 0.942 0.818 0.502
Cr 0.691 0.570 0.498
Cu 0.827 0.489 0.251
Cu 0.075 0.741 0.751
Cu 0.327 0.989 0.251
Cu 0.576 0.241 0.751
I 0.853 0.255 0.782
I 0.127 0.532 0.717
I 0.878 0.281 0.217
I 0.104 0.504 0.282
I 0.353 0.755 0.782
I 0.627 0.032 0.717
I 0.379 0.782 0.215
I 0.603 0.003 0.283
Br 0.907 0.040 0.001
Br 0.723 0.352 0.999
Br 0.976 0.602 0.000
Br 0.158 0.289 0.000
Br 0.224 0.115 0.846
Br 0.460 0.373 0.843
Br 0.139 0.037 0.655
Br 0.381 0.291 0.657
Br 0.972 0.601 0.500
Br 0.157 0.289 0.500
Br 0.725 0.350 0.501
Br 0.907 0.038 0.499
Br 0.476 0.363 0.346
Br 0.210 0.122 0.343
Br 0.133 0.041 0.157
Br 0.392 0.286 0.155
Br 0.408 0.540 0.001
Br 0.223 0.852 0.999
Br 0.476 0.101 0.000
Br 0.657 0.789 0.999
Br 0.725 0.615 0.846
Br 0.959 0.873 0.843
Br 0.639 0.537 0.655
Br 0.881 0.791 0.657
Br 0.472 0.101 0.501
Br 0.657 0.789 0.500
Br 0.225 0.851 0.501
Br 0.407 0.539 0.499
Br 0.977 0.863 0.346
Br 0.710 0.622 0.343
Br 0.634 0.541 0.157
Br 0.891 0.786 0.155
Zn has 4 I/Br at 2.44–2.60 Å; Cr has 6 Br at 2.49–2.52 Å; Cu has 4 I/Br at 2.42–2.56 Å.
Volume 28.61 Å³/atom. Energy +35.0 meV/atom.

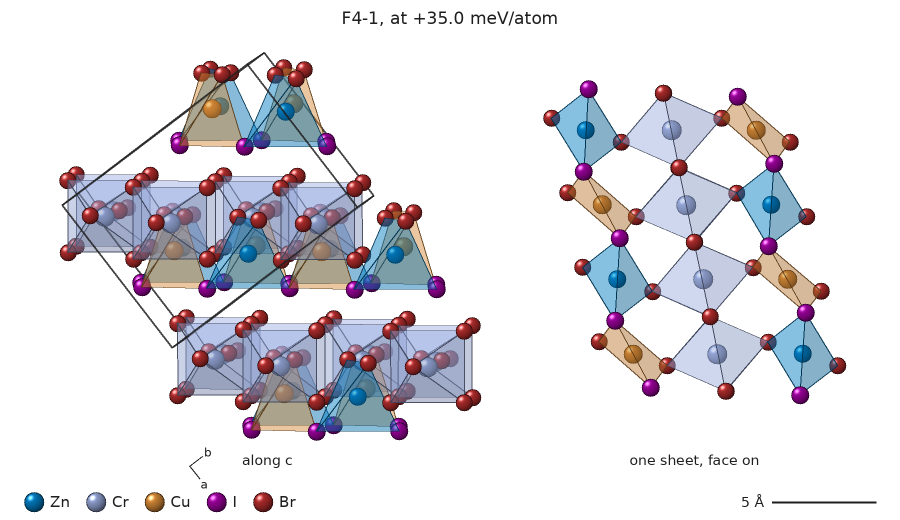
F4-1, at +35.0 meV/atom, seen along c (left) and as one sheet, face on (right), with its conventional cell outlined. Polyhedra are drawn round Zn, Cr and Cu.

The special quasirandom structure of F4, relaxed:
P1; a 8.771, b 11.477, c 16.321, α 80.6, β 82.8, γ 87.9
Zn 0.077 0.724 0.259
Zn 0.836 0.484 0.750
Zn 0.593 0.244 0.239
Zn 0.334 0.985 0.251
Cr 0.440 0.330 0.996
Cr 0.197 0.075 0.996
Cr 0.444 0.312 0.503
Cr 0.185 0.066 0.504
Cr 0.952 0.821 0.997
Cr 0.695 0.574 0.000
Cr 0.931 0.818 0.504
Cr 0.688 0.567 0.499
Cu 0.824 0.492 0.250
Cu 0.085 0.744 0.740
Cu 0.327 0.990 0.748
Cu 0.570 0.232 0.763
I 0.851 0.253 0.782
I 0.129 0.530 0.719
I 0.885 0.290 0.208
I 0.093 0.495 0.293
I 0.371 0.772 0.746
I 0.611 0.013 0.754
I 0.366 0.762 0.243
I 0.625 0.018 0.255
Br 0.915 0.040 0.999
Br 0.721 0.357 0.998
Br 0.979 0.601 0.000
Br 0.158 0.295 0.996
Br 0.222 0.125 0.842
Br 0.460 0.380 0.841
Br 0.126 0.038 0.658
Br 0.390 0.282 0.657
Br 0.967 0.601 0.502
Br 0.159 0.285 0.502
Br 0.726 0.348 0.500
Br 0.900 0.038 0.502
Br 0.475 0.358 0.346
Br 0.209 0.112 0.347
Br 0.146 0.045 0.152
Br 0.387 0.299 0.152
Br 0.410 0.549 0.997
Br 0.234 0.857 0.996
Br 0.479 0.111 0.996
Br 0.668 0.794 0.998
Br 0.727 0.619 0.844
Br 0.976 0.869 0.843
Br 0.640 0.532 0.655
Br 0.874 0.790 0.658
Br 0.469 0.093 0.504
Br 0.649 0.786 0.502
Br 0.214 0.846 0.506
Br 0.406 0.532 0.500
Br 0.963 0.864 0.348
Br 0.706 0.620 0.344
Br 0.634 0.547 0.155
Br 0.902 0.786 0.154
Zn has 4 I/Br at 2.44–2.61 Å; Cr has 6 Br at 2.48–2.53 Å; Cu has 4 I/Br at 2.40–2.55 Å.
Volume 28.72 Å³/atom. Energy +38.1 meV/atom.

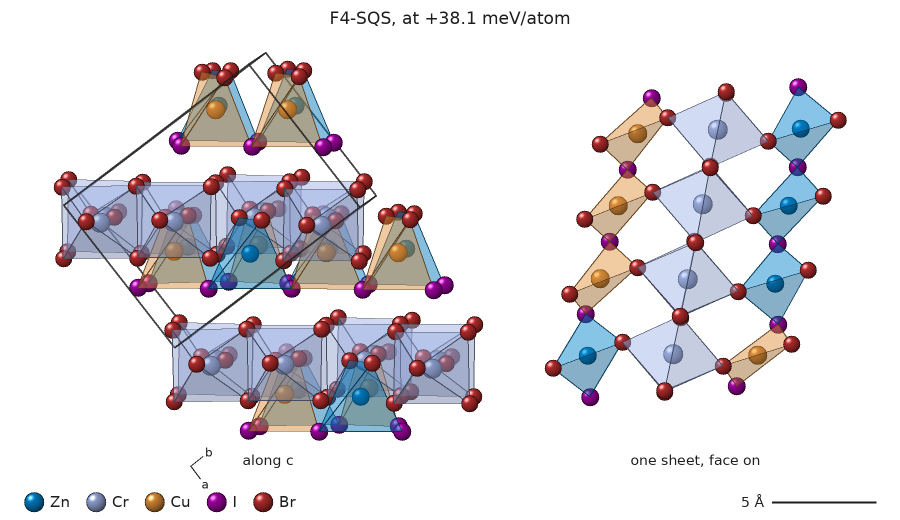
F4-SQS, at +38.1 meV/atom, seen along c (left) and as one sheet, face on (right), with its conventional cell outlined. Polyhedra are drawn round Zn, Cr and Cu.

## Competing phases

161 phases of these elements were relaxed in the same potential. They are known or predicted structures, some with an element swapped. The lowest mixture of them with the composition ZnCr2CuI2Br8, by shares of the atoms, with formation energies in eV per atom:
0.5714 of CrBr3 (R-3), -0.9906
0.1571 of Cu5I6 (C2), -0.2947
0.2143 of ZnBr2 (P42/nmc), -1.0993
0.0571 of I2 (Cmce), 0.0000
The mixture's formation energy is -0.8479 and that of the lowest state of ZnCr2CuI2Br8 is -0.7911 eV per atom, so the crystal lies 56.9 meV/atom above the mixture at 0 K, without zero-point energy. At 0 K in this potential, ZnCr2CuI2Br8 is unstable against decomposition into CrBr3, Cu5I6, ZnBr2 and I2. A competing phase that the list lacks would raise that height.

Other phases, with the space group that each started in, its formation energy in eV per atom and its height in meV per atom above that mixture's plane, which isn't unique, as the mixture has fewer phases than elements:
ZnI2 (I41/acd) -0.745, 0
CrBr3 (P3112) -0.990, 0
CrBr3 (P3212) -0.990, 0
ZnI2 (P42/nmc) -0.743, +1
ZnBr2 (I41/acd) -1.098, +1
ZnI2 (I-42d) -0.744, +1
Cu4I5 (I-4) -0.287, +1
ZnCu2I4 (I-42m) -0.503, +1
ZnBr2 (I-42d) -1.098, +2
ZnCu2I4 (P-42m) -0.501, +3
ZnCu2I4 (Pmn21) -0.501, +4
Cu3I4 (P-43m) -0.273, +4
CuI (F-43m) -0.319, +5
ZnBr2 (Pna21) -1.094, +6
CrIBr2 (C2/m) -0.852, +6
CuI (P63mc) -0.314, +10
CuI (P3m1) -0.314, +10
CrI3 (R-3) -0.581, +10
CrI3 (C2/m) -0.580, +12
CrI3 (P3112) -0.580, +12
CrI2Br (C2/m) -0.709, +15
Cu5I7 (C2) -0.255, +16
Cu2I3 (Imm2) -0.227, +33
Cu13I15 (Cm) -0.266, +35
Cu16I19 (Cm) -0.254, +42
CuI2 (C2/m) -0.164, +52
I7Br (Cm) -0.014, +52
CuI7 (P-1) -0.023, +58
CuI2Br (P21/m) -0.234, +61
Cu3I3Br (P63/m) -0.289, +65
CuI (I4/m) -0.258, +66
CuI3 (P-1) -0.093, +69
ZnI4 (C2/m) -0.373, +74
CuI2 (P-4m2) -0.133, +83
Cu5I3Br3 (Pmm2) -0.354, +86
I3Br (Pmmn) -0.033, +100
CuBr (F-43m) -0.479, +111
CuBr (I-4m2) -0.479, +111
I2 (Immm) 0.119, +118
I3Br (P-1) -0.011, +122
CuI2 (P42/mmc) -0.090, +126
Cu3Br4 (P-43m) -0.447, +135
Cu2IBr3 (Pm) -0.345, +137
Cu2I2Br (Pmm2) -0.228, +137
I2 (I4/mmm) 0.141, +141
Cu13Br15 (Cm) -0.434, +152
CuBr2 (C2/m) -0.415, +156
I2Br (C2) -0.019, +158
CrBr2 (Cmc21) -0.981, +163
CrBr2 (C2/m) -0.980, +163
CuBr (I4/m) -0.426, +164
CrBr2 (Fd-3m) -0.979, +164
I4Br (C2/c) 0.067, +174
I5Br (Cm) 0.089, +178
Cu2Br3 (Imm2) -0.394, +184
CrBr2 (P42/mnm) -0.951, +193
Cu2I5 (I4/mmm) 0.013, +198
I5Br3 (P1) 0.003, +202
IBr (Cmcm) -0.056, +210
Cu2Br3 (R-3c) -0.366, +213
IBr (P21/c) -0.044, +222
CrI2 (Cmc21) -0.565, +224
CrI2 (P63mc) -0.565, +224
CrI2 (C2/m) -0.564, +224
IBr (Cmcm) 0.035, +301
CuBr3 (P-1) -0.240, +321
IBr2 (P-1) -0.008, +347
CuBr4 (C2/m) -0.194, +361
IBr3 (P-1) -0.008, +391
IBr4 (P1) 0.009, +435
IBr7 (Pbam) 0.009, +475
Br2 (Cmce) 0.000, +532
Br2 (Fddd) 0.056, +588
Cu (Fm-3m) 0.000, +648
Cu (P63/mmc) 0.003, +652
Cu (P63/mmc) 0.008, +656
ZnCu15 (P4/mmm) -0.021, +727
ZnCu14 (C2/m) -0.022, +732
ZnCu15 (P-6m2) -0.014, +734
ZnCu11 (P2/m) -0.027, +753
ZnCu10 (C2/m) -0.030, +763
Br2 (Immm) 0.234, +766
ZnCu8 (I4/mmm) -0.037, +788
ZnCu7 (Fm-3m) -0.041, +806
Zn2Cu13 (P-1) -0.040, +820
ZnCu6 (R-3) -0.047, +828
ZnCu5 (C2/m) -0.055, +857
ZnCu6 (R-3) -0.005, +869
Zn2Cu9 (C2/m) -0.060, +877
Zn3Cu13 (P-6m2) -0.062, +884
ZnCu4 (I4/m) -0.065, +900
Zn2Cu7 (P42/mnm) -0.073, +928
ZnCu3 (I4/mmm) -0.084, +961
ZnCu3 (Pm-3m) -0.083, +962
ZnCu3 (P63/mmc) -0.082, +962
Zn2Cu7 (P-62m) -0.029, +971
Zn3Cu8 (C2/m) -0.085, +996
Zn2Cu5 (C2/c) -0.077, +1024
Zn3Cu7 (C2/m) -0.088, +1036
ZnCu2 (Cmmm) -0.091, +1086
ZnCu2 (P-3m1) -0.040, +1137
Zn3Cu5 (Cmmm) -0.096, +1147
CrCu4 (I4/m) 0.167, +1159
Zn2Cu3 (Fdd2) -0.087, +1195
Zn5Cu7 (C2/m) -0.090, +1219
Zn3Cu4 (Immm) -0.103, +1224
Zn4Cu5 (I4/mmm) -0.088, +1265
Br2 (Pm-3m) 0.758, +1290
ZnCu (Pm-3m) -0.121, +1320
ZnCu (Cmmm) -0.121, +1320
Zn6Cu7 (R-3m) -0.040, +1341
ZnCu (P-6m2) -0.077, +1364
Zn6Cu5 (Immm) -0.082, +1431
Zn5Cu4 (I4/mmm) -0.092, +1437
Zn4Cu3 (P63/m) -0.096, +1459
Zn7Cu5 (C2/m) -0.079, +1495
Zn8Cu5 (I-43m) -0.117, +1508
Zn3Cu2 (Fdd2) -0.070, +1530
Zn5Cu3 (P4/mmm) -0.091, +1548
Zn2Cu (Pnma) -0.096, +1609
Zn35Cu17 (P1) -0.106, +1610
Zn2Cu (Ibam) -0.045, +1661
Zn2Cu (Fddd) -0.020, +1686
Zn7Cu3 (C2/m) -0.068, +1691
Zn5Cu2 (C2/c) -0.086, +1695
Zn5Cu2 (P63/mmc) -0.077, +1704
Zn3Cu (P63/mmc) -0.087, +1750
Zn3Cu (Pm-3n) -0.057, +1780
Zn3Cu (P-6m2) -0.054, +1784
Zn7Cu2 (P-31m) -0.027, +1855
Zn13Cu3 (Amm2) -0.057, +1880
Zn4Cu (I4/m) -0.032, +1885
Zn5Cu (P-62m) -0.060, +1910
Zn7Cu (P-6m2) -0.043, +1993
Zn8Cu (I4/mmm) 0.000, +2058
Zn15Cu (P-6m2) -0.017, +2118
Zn (P63/mmc) 0.000, +2234
Zn (R-3m) 0.007, +2241
Zn13Cr (C2/m) 0.008, +2252
Zn (Fm-3m) 0.026, +2260
Zn15Cr (P-6m2) 0.019, +2261
Zn7Cr (Fm-3m) 0.034, +2285
Zn8Cr (I4/mmm) 0.045, +2294
Zn6Cr (Fm-3m) 0.048, +2301
Zn5Cr (Cmmm) 0.046, +2302
Zn12Cr (I4/mmm) 0.080, +2324
Zn3Cr (Pm-3m) 0.061, +2328
Zn3Cr (P63/mmc) 0.067, +2334
Cr (Im-3m) 0.000, +2366
Zn2Cr (P63/mmc) 0.109, +2387
Cr (Pm-3n) 0.131, +2498
ZnCr3 (Fm-3m) 0.211, +2544
Cr (Cmcm) 0.366, +2733

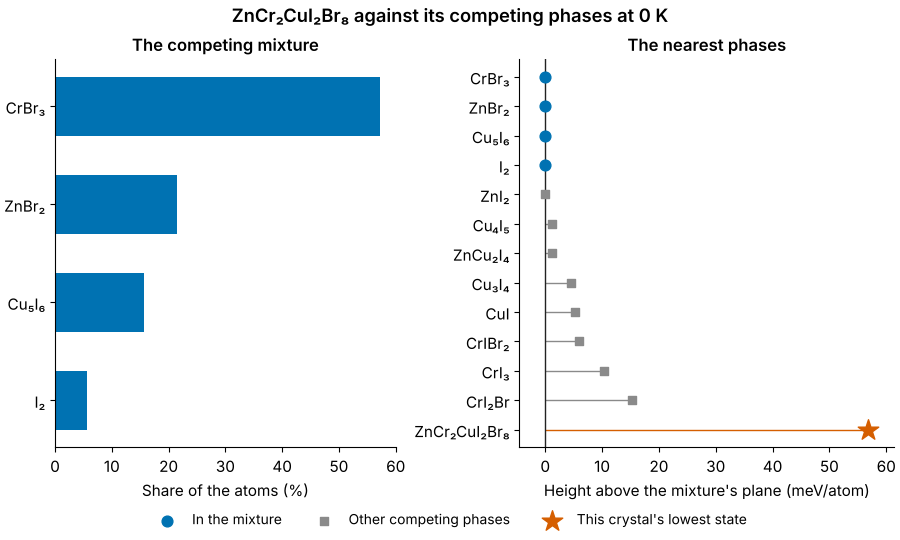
At 0 K the lowest state of ZnCr2CuI2Br8 lies 56.9 meV/atom above the lowest mixture of the competing phases that were tried, which by shares of the atoms is 57% CrBr3, 21% ZnBr2, 16% Cu5I6 and 5.7% I2. On the right, the lowest form of each nearby phase is set against a plane through the mixture's energies. With fewer phases than elements that plane isn't unique, so the other phases' heights depend on its choice.

## The polymorphs against temperature

A polymorph is one ordered structure, or one framework with all its orderings, and states of nearly the same structure count as one. Its free energy is its static energy, with the free energy of its own orderings if it has any, plus harmonic vibrations, which for a framework are interpolated between those of up to three orderings. The symmetry copies of a framework's lowest ordering don't count as entropy in it. Polymorphs don't mix: at each temperature the crystal takes the one of lowest free energy. The harmonic estimate flatters floppy frameworks, above all when hot, and knows nothing of melting. Orderings are worked out for only a few frameworks at most, so any other polymorph has no entropy of mixing, and its free energy is an upper bound.

The polymorphs in order of free energy at 300 K, with the space group (at a tolerance of its own, so it can differ from the other tables') and the volume in Å³/atom of the lowest state, and the energy in meV per atom above the products: static, and then the free energy at 100, 300, 600 and 900 K:
F2, P-1, 28.02: +56.9; +56.7, +55.1, +61.6, +75.4 (orderings of one framework)
F3, P1, 26.75: +59.1; +58.7, +56.6, +60.8, +71.1 (orderings of one framework)
F1, P1, 27.71: +60.9; +60.2, +57.4, +62.3, +74.5 (orderings of one framework)
S24, P1, 26.67: +61.7; +61.1, +61.4, +73.2, +94.1
S230, P1, 28.08: +64.0; +63.2, +62.1, +71.8, +90.6
S313, P1, 28.08: +64.4; +63.5, +62.1, +71.8, +90.6
S75, P1, 26.67: +62.7; +62.1, +62.5, +74.4, +95.4
S81, P1, 26.74: +62.8; +62.2, +62.5, +74.5, +95.5
S497, P1, 28.05: +65.3; +64.3, +63.0, +72.7, +91.6
S493, P1, 28.02: +65.3; +64.5, +63.3, +73.2, +92.3
S509, P1, 27.70: +65.2; +64.5, +63.4, +73.4, +92.5 (its lowest state is S490)
S249, P1, 26.89: +64.1; +63.4, +63.4, +74.9, +95.5
S220, C2, 26.81: +64.0; +63.3, +63.5, +75.1, +95.8
S214, P1, 26.81: +63.9; +63.5, +64.0, +76.2, +97.5
S400, P1, 27.37: +64.9; +64.5, +64.3, +75.8, +96.3
S718, P1, 28.00: +66.3; +65.5, +64.4, +74.5, +93.7
S1283, P1, 30.80: +68.4; +67.5, +65.8, +75.1, +93.5 (vibrations borrowed from the most alike state)
S1382, P1, 30.79: +68.9; +67.9, +66.2, +75.5, +93.9 (vibrations borrowed from the most alike state)

Would ZnCr2CuI2Br8 split into other compounds? At each temperature in K, its lowest polymorph, that polymorph's free energy in meV per atom above the products', so that it splits where this is positive, and the reaction:
0 (static): S1, +56.9; 5 ZnCr2CuI2Br8 → 10 CrBr3 + Cu5I6 + 5 ZnBr2 + 4 I (as solid I2)
100: F2, +56.7; 5 ZnCr2CuI2Br8 → 10 CrBr3 + Cu5I6 + 5 ZnBr2 + 4 I (as solid I2)
200: F2, +56.2; 5 ZnCr2CuI2Br8 → 10 CrBr3 + Cu5I6 + 5 ZnBr2 + 4 I (as solid I2)
300: F2, +55.1; ZnCr2CuI2Br8 → 2 CrBr3 + ZnBr2 + I (as solid I2) + CuI
450: F2, +56.0; 2 ZnCr2CuI2Br8 → 4 CrBr3 + 2 ZnBr2 + 2 CuI + I2 (gas)
600: F3, +60.8; 2 ZnCr2CuI2Br8 → 4 CrBr3 + 2 ZnBr2 + 2 CuI + I2 (gas)
750: F3, +64.2; 2 ZnCr2CuI2Br8 → 4 CrBr3 + 2 ZnBr2 + 2 CuI + I2 (gas)
900: F3, +71.1; 2 ZnCr2CuI2Br8 → 4 CrBr3 + 2 CuI + 2 ZnBr2 (gas) + I2 (gas)

In this potential, at 100 and 200 K ZnCr2CuI2Br8 is unstable, and would split into CrBr3, Cu5I6, I2 and ZnBr2; at 300 K it is unstable, and would split into CrBr3, CuI, I2 and ZnBr2; at 450, 600 and 750 K it is unstable, and would split into CrBr3, CuI, ZnBr2 and I2 gas; at 900 K it is unstable, and would split into CrBr3, CuI, I2 gas and ZnBr2 gas. The products are the lowest mixture of the competing phases at each temperature, as ordered harmonic solids or ideal gases at 1 bar. There are no liquids, so a temperature at which a gas appears is rough. They form no solid solutions, which flatters a hot crystal. Nothing here says how fast it would split. Among the products at 0 K, ZnBr2 came from a known structure with an element swapped. ZnBr2 had over 1% of imaginary modes in a small supercell, which were counted as real, so the products' free energy is rough.

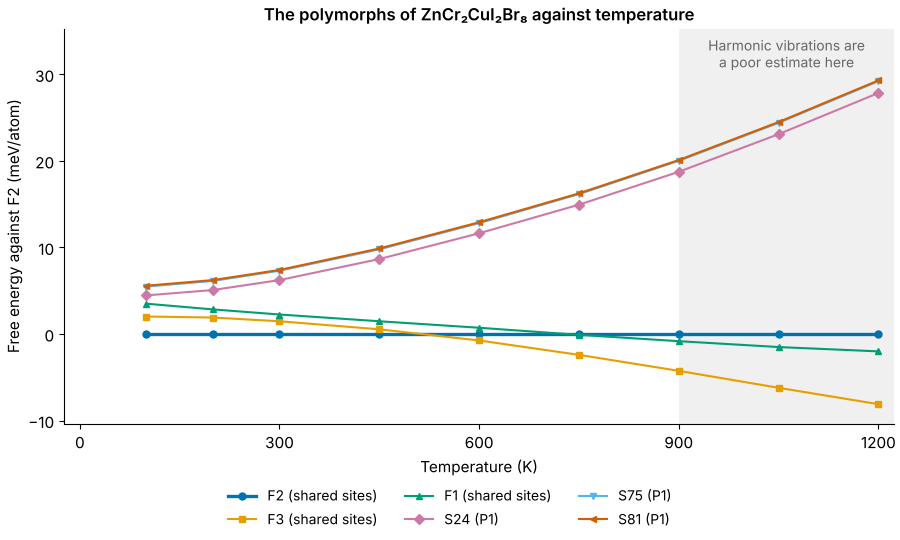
The free energies of the 6 polymorphs that come nearest to the lowest at some temperature up to 900 K, each with harmonic vibrations and any orderings of its own. The lowest is F2 from 100 to 450 K and F3 from 600 to 900 K. The next is F3 at 300 K, 1.5 meV/atom higher, and F1 at 900 K, 3.4 meV/atom higher.

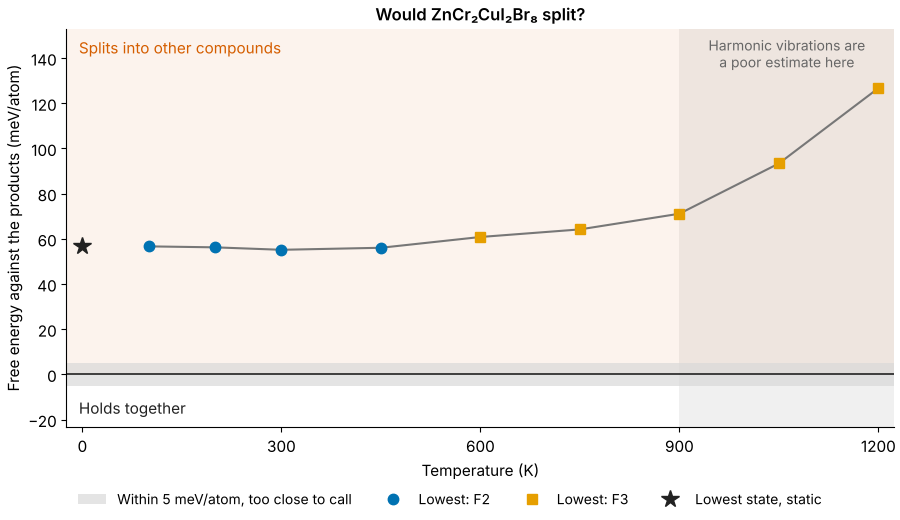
The free energy of the lowest polymorph against the lowest products at each temperature, in the learned potential with harmonic vibrations on both sides. It lies at +55.1 meV/atom at 300 K and +71.1 at 900 K. The products are CrBr3, CuI, I2 and ZnBr2 at 300 K, and CrBr3, CuI, I2 gas and ZnBr2 gas at 900 K. By 1200 K they are CrBr2, CuBr, CrBr3 gas, I2 gas and ZnBr2 gas. They form no solid solutions, and nothing is allowed to melt.
